# The orderings of GeRh8Au3 on framework F1

GeRh8Au3 is treated as an alloy, with no charges. This lists ways in which its elements can be arranged on one framework, each relaxed, atoms and cell together. These energies come from a learned interatomic potential, not from DFT, and are for static structures at zero pressure.

Framework F1 was taken from state S2. In its cell of 36 atoms, Ge, Rh and Au share sites, which gives 275369094000 arrangements. With the shared sites taken as alike it has space group Fm-3m, and 144 symmetry operations map the cell on itself. 3581 distinct ones were relaxed. A lattice cluster expansion proposed most of them, by importance sampling, but every energy is the potential's own.

The mean cell, in Å and degrees: a 8.231, b 8.228, c 9.889, α 82.0, β 114.6, γ 120.0
Every site is shared.
The shared sites:
1 0.247 0.247 0.252
2 0.501 0.163 0.502
3 0.749 0.081 0.753
4 0.166 0.164 0.502
5 0.413 0.082 0.751
6 0.667 0.000 0.004
7 0.079 0.078 0.751
8 0.330 0.998 0.001
9 0.581 0.913 0.254
10 0.501 0.498 0.501
11 0.748 0.417 0.751
12 0.999 0.333 0.002
13 0.412 0.415 0.750
14 0.664 0.332 0.000
15 0.915 0.249 0.251
16 0.331 0.332 0.001
17 0.583 0.247 0.251
18 0.836 0.166 0.501
19 0.747 0.750 0.750
20 0.997 0.666 0.001
21 0.249 0.581 0.252
22 0.665 0.665 0.001
23 0.913 0.579 0.249
24 0.166 0.501 0.500
25 0.583 0.581 0.251
26 0.832 0.499 0.500
27 0.080 0.414 0.750
28 0.998 0.997 0.001
29 0.248 0.913 0.252
30 0.499 0.831 0.503
31 0.914 0.912 0.251
32 0.164 0.830 0.500
33 0.416 0.752 0.753
34 0.832 0.830 0.502
35 0.080 0.748 0.752
36 0.334 0.668 0.002

Each line gives the elements on the shared sites in that order, the space group before relaxing if it isn't P1, the number of arrangements that symmetry makes the same as this one, the relaxed volume in Å³/atom, and the energy in meV per atom above the lowest state of GeRh8Au3 that the search found. These are the 100 lowest of the 3581, in no order.

Au Rh Rh Rh Rh Rh Rh Rh Au Rh Ge Rh Ge Rh Au Rh Au Rh Ge Rh Au Rh Rh Rh Au Rh Rh Au Au Rh Au Rh Rh Rh Rh Rh, ×72, 14.56, +57.3
Au Rh Ge Rh Ge Rh Rh Rh Au Rh Ge Rh Rh Rh Au Rh Rh Rh Rh Rh Au Rh Au Au Rh Rh Rh Rh Au Rh Au Rh Rh Rh Rh Au, ×144, 14.56, +56.9
Rh Rh Au Rh Rh Rh Au Rh Rh Rh Au Rh Au Rh Ge Rh Ge Rh Au Rh Rh Rh Ge Rh Rh Rh Au Rh Rh Rh Rh Au Au Rh Au Rh, ×72, 14.56, +57.6
Au Rh Rh Rh Rh Rh Rh Rh Au Rh Ge Rh Ge Rh Rh Au Au Rh Ge Rh Au Rh Au Rh Au Rh Rh Rh Au Rh Au Rh Rh Rh Rh Rh, ×144, 14.56, +53.8
Au Rh Rh Rh Rh Au Ge Rh Au Rh Rh Rh Ge Rh Au Rh Au Rh Rh Rh Au Rh Rh Rh Au Rh Rh Rh Au Rh Au Rh Rh Rh Ge Rh, ×144, 14.56, +56.4
Au Rh Rh Rh Rh Rh Rh Rh Au Rh Ge Au Ge Rh Au Rh Au Rh Ge Rh Au Rh Au Rh Rh Rh Rh Rh Au Rh Au Rh Rh Rh Rh Rh, ×144, 14.57, +57.9
Au Rh Rh Rh Rh Rh Rh Rh Au Rh Ge Rh Ge Rh Au Rh Au Rh Ge Rh Au Rh Rh Rh Au Rh Rh Rh Au Au Au Rh Rh Rh Rh Rh, ×144, 14.57, +54.8
Rh Au Rh Au Rh Rh Rh Ge Rh Au Rh Ge Au Rh Rh Rh Rh Au Rh Rh Rh Rh Rh Au Rh Au Rh Ge Rh Au Rh Au Rh Rh Rh Rh, ×144, 14.55, +57.9
Rh Ge Rh Rh Rh Au Rh Au Rh Rh Rh Au Rh Au Rh Rh Rh Ge Rh Au Au Au Rh Rh Rh Rh Rh Au Rh Rh Rh Ge Rh Rh Rh Au, ×144, 14.55, +58.2
Au Rh Rh Rh Rh Rh Rh Rh Au Rh Ge Rh Rh Rh Rh Rh Au Rh Rh Rh Au Rh Au Rh Au Rh Ge Rh Au Au Rh Au Rh Rh Ge Rh, ×144, 14.56, +54.4
Rh Rh Rh Rh Rh Rh Rh Rh Au Rh Ge Au Ge Rh Au Rh Au Rh Ge Rh Au Rh Au Rh Au Rh Rh Rh Au Rh Au Rh Rh Rh Rh Rh, ×144, 14.57, +57.1
Ge Rh Au Rh Rh Rh Au Rh Rh Rh Au Rh Au Rh Rh Rh Rh Au Au Rh Rh Rh Rh Rh Rh Au Au Rh Ge Rh Ge Rh Rh Rh Au Rh, ×144, 14.57, +58.0
Rh Ge Rh Rh Rh Au Rh Au Rh Ge Rh Au Rh Au Au Au Rh Rh Rh Au Rh Au Rh Rh Rh Ge Rh Rh Rh Rh Rh Rh Rh Rh Rh Au, ×144, 14.57, +52.1
Rh Au Rh Rh Rh Ge Rh Rh Rh Au Au Ge Au Rh Rh Rh Au Au Rh Rh Rh Rh Rh Au Rh Au Rh Ge Rh Au Rh Rh Rh Rh Rh Rh, ×144, 14.57, +58.2
Au Rh Rh Rh Ge Rh Ge Rh Rh Rh Rh Rh Rh Rh Au Rh Au Rh Rh Rh Au Rh Au Rh Au Rh Rh Au Au Rh Au Rh Rh Rh Ge Rh, ×144, 14.57, +56.7
Rh Rh Rh Rh Rh Rh Rh Rh Au Rh Ge Rh Ge Rh Au Rh Au Rh Ge Rh Au Rh Au Rh Au Rh Rh Rh Au Rh Au Rh Rh Au Rh Rh, ×144, 14.57, +55.8
Au Rh Rh Rh Rh Rh Rh Au Rh Rh Rh Au Rh Au Rh Au Rh Ge Rh Au Rh Au Rh Rh Rh Ge Rh Au Rh Rh Rh Ge Rh Rh Rh Au, ×144, 14.56, +58.1
Rh Rh Au Rh Au Rh Rh Rh Rh Rh Au Rh Au Rh Ge Au Rh Rh Au Rh Ge Rh Rh Rh Rh Rh Au Rh Rh Rh Ge Rh Au Rh Au Rh, ×144, 14.55, +56.8
Au Rh Rh Rh Rh Rh Rh Rh Au Rh Ge Rh Ge Rh Au Rh Au Rh Ge Rh Au Au Rh Rh Au Rh Rh Rh Au Rh Au Rh Rh Rh Rh Rh, ×144, 14.57, +57.1
Rh Rh Rh Ge Rh Au Rh Au Rh Rh Rh Rh Rh Au Rh Au Rh Rh Rh Au Rh Au Rh Ge Rh Rh Rh Au Au Rh Rh Rh Rh Ge Rh Au, ×144, 14.56, +57.8
Au Rh Ge Rh Rh Rh Ge Rh Au Rh Rh Rh Rh Rh Au Rh Au Rh Ge Rh Au Rh Au Rh Au Au Rh Rh Rh Rh Au Rh Rh Rh Rh Rh, ×144, 14.57, +54.6
Au Rh Rh Rh Rh Rh Rh Rh Au Rh Ge Rh Ge Rh Rh Rh Au Rh Ge Au Au Rh Au Rh Au Rh Rh Rh Au Rh Au Rh Rh Rh Rh Rh, ×144, 14.57, +55.7
Au Rh Rh Rh Rh Rh Rh Rh Au Rh Ge Rh Ge Rh Au Rh Au Rh Ge Rh Au Rh Au Rh Rh Rh Rh Rh Au Rh Au Rh Rh Au Rh Rh, ×144, 14.57, +56.9
Au Rh Ge Rh Rh Rh Rh Au Au Rh Ge Rh Rh Rh Au Rh Au Rh Rh Rh Au Rh Au Rh Rh Rh Ge Rh Au Rh Au Rh Rh Rh Rh Rh, ×144, 14.55, +48.5
Rh Rh Rh Rh Rh Au Rh Rh Au Rh Ge Rh Ge Rh Au Rh Au Rh Ge Rh Au Rh Au Rh Au Rh Rh Rh Au Rh Au Rh Rh Rh Rh Rh, ×144, 14.57, +53.9
Rh Rh Rh Au Rh Rh Rh Ge Rh Au Rh Rh Rh Rh Au Rh Rh Au Rh Rh Rh Rh Rh Au Rh Au Rh Ge Rh Au Rh Au Rh Au Rh Ge, ×144, 14.56, +57.8
Au Rh Rh Rh Rh Rh Rh Rh Rh Rh Ge Rh Ge Rh Au Au Au Rh Ge Rh Au Rh Au Rh Au Rh Rh Rh Au Rh Au Rh Rh Rh Rh Rh, ×144, 14.56, +52.6
Rh Rh Rh Rh Rh Au Rh Au Rh Ge Rh Au Rh Au Rh Rh Rh Rh Rh Au Rh Au Rh Ge Rh Rh Rh Au Rh Ge Rh Rh Rh Rh Au Au, ×144, 14.56, +50.6
Au Rh Rh Rh Rh Rh Rh Rh Au Rh Ge Rh Ge Rh Au Au Au Rh Ge Rh Au Rh Rh Rh Au Rh Rh Rh Au Rh Au Rh Rh Rh Rh Rh, ×144, 14.56, +56.5
Au Rh Rh Rh Rh Rh Rh Rh Au Rh Ge Rh Ge Rh Au Rh Au Rh Ge Rh Au Rh Au Rh Au Rh Rh Rh Au Rh Au Rh Rh Rh Rh Rh, ×72, 14.56, +44.6
Rh Ge Rh Ge Rh Rh Rh Au Rh Rh Rh Au Rh Au Rh Au Rh Rh Au Au Rh Au Rh Rh Rh Rh Rh Au Rh Rh Rh Ge Rh Rh Rh Au, ×144, 14.56, +53.3
Rh Ge Rh Rh Rh Au Rh Au Au Rh Rh Au Rh Au Au Rh Au Rh Rh Au Rh Rh Rh Rh Rh Rh Rh Au Rh Ge Rh Ge Rh Rh Rh Rh, ×144, 14.57, +57.6
Au Rh Rh Rh Rh Rh Rh Rh Au Rh Ge Rh Ge Rh Au Au Au Rh Ge Rh Au Rh Au Rh Rh Rh Rh Rh Au Rh Au Rh Rh Rh Rh Rh, ×144, 14.56, +58.0
Au Rh Rh Rh Rh Rh Rh Rh Au Rh Ge Rh Ge Rh Au Rh Rh Au Ge Rh Au Rh Au Rh Au Rh Rh Rh Au Rh Au Rh Rh Rh Rh Rh, ×144, 14.57, +52.2
Au Rh Rh Rh Rh Au Rh Rh Rh Rh Ge Rh Ge Rh Au Rh Au Rh Ge Rh Au Rh Au Rh Au Rh Rh Rh Au Rh Au Rh Rh Rh Rh Rh, ×144, 14.56, +50.9
Rh Rh Rh Rh Rh Rh Rh Rh Au Rh Ge Rh Ge Au Au Rh Au Rh Ge Rh Au Rh Au Rh Au Rh Rh Rh Au Rh Au Rh Rh Rh Rh Rh, ×72, 14.58, +57.5
Rh Rh Au Au Au Rh Au Rh Rh Rh Au Rh Rh Rh Rh Rh Ge Rh Au Rh Ge Rh Rh Rh Rh Rh Au Rh Ge Rh Rh Rh Au Rh Au Rh, ×144, 14.56, +57.4
Au Rh Rh Rh Rh Rh Rh Rh Au Rh Ge Rh Ge Rh Au Rh Au Au Ge Rh Au Rh Au Rh Au Rh Rh Rh Au Rh Rh Rh Rh Rh Rh Rh, ×144, 14.57, +52.2
Au Rh Ge Au Rh Rh Rh Rh Au Rh Rh Rh Rh Rh Au Rh Au Rh Rh Rh Au Rh Au Rh Rh Rh Rh Rh Au Rh Au Rh Ge Rh Ge Rh, ×144, 14.55, +57.6
Rh Rh Rh Rh Rh Au Rh Au Rh Rh Rh Au Rh Au Rh Au Rh Rh Rh Au Rh Au Rh Ge Rh Ge Rh Au Rh Rh Rh Rh Rh Ge Rh Au, ×144, 14.55, +51.9
Rh Rh Rh Rh Rh Rh Rh Rh Au Rh Ge Rh Ge Rh Au Rh Au Rh Ge Rh Au Rh Au Rh Au Rh Rh Rh Au Rh Au Au Rh Rh Rh Rh, ×72, 14.56, +51.8
Au Rh Ge Rh Ge Rh Rh Rh Au Rh Rh Rh Rh Rh Au Rh Au Rh Rh Rh Au Au Au Rh Rh Rh Rh Rh Au Rh Au Rh Rh Rh Ge Rh, ×144, 14.55, +57.9
Au Rh Rh Au Rh Rh Rh Rh Au Rh Ge Rh Ge Rh Au Rh Au Rh Ge Rh Au Rh Au Rh Rh Rh Rh Rh Au Rh Au Rh Rh Rh Rh Rh, ×144, 14.57, +57.4
Au Rh Rh Rh Rh Rh Rh Rh Au Rh Ge Rh Ge Rh Rh Rh Au Rh Ge Rh Au Au Au Rh Au Rh Rh Rh Au Rh Au Rh Rh Rh Rh Rh, ×144, 14.57, +54.8
Au Rh Rh Rh Rh Au Rh Rh Au Rh Ge Rh Ge Rh Rh Rh Au Rh Ge Rh Au Rh Au Rh Au Rh Rh Rh Au Rh Au Rh Rh Rh Rh Rh, ×144, 14.56, +51.1
Au Rh Rh Rh Rh Rh Rh Rh Au Rh Ge Rh Ge Rh Au Rh Au Rh Ge Rh Rh Rh Au Rh Au Rh Rh Rh Au Rh Au Rh Rh Au Rh Rh, ×144, 14.57, +57.6
Au Rh Rh Rh Rh Rh Rh Au Au Rh Ge Rh Ge Rh Au Rh Au Rh Ge Rh Au Rh Au Rh Au Rh Rh Rh Rh Rh Au Rh Rh Rh Rh Rh, ×144, 14.57, +52.7
Au Rh Rh Rh Rh Rh Rh Rh Au Rh Ge Rh Ge Rh Au Rh Rh Rh Ge Rh Au Rh Au Rh Au Au Rh Rh Au Rh Au Rh Rh Rh Rh Rh, ×144, 14.56, +53.3
Rh Rh Rh Rh Rh Rh Rh Rh Au Rh Ge Rh Ge Rh Au Rh Au Rh Ge Au Au Rh Au Rh Au Rh Rh Rh Au Rh Au Rh Rh Rh Rh Rh, ×144, 14.58, +56.9
Au Rh Rh Rh Rh Rh Rh Rh Rh Rh Ge Rh Ge Rh Au Rh Au Rh Ge Rh Au Rh Au Rh Au Rh Rh Rh Au Au Au Rh Rh Rh Rh Rh, ×144, 14.56, +53.0
Rh Au Rh Au Rh Rh Rh Rh Rh Au Rh Rh Rh Ge Rh Rh Rh Au Rh Rh Rh Rh Rh Au Rh Au Rh Ge Rh Au Rh Au Rh Au Rh Ge, C2, ×12, 14.52, +48.6
Rh Rh Rh Rh Rh Au Rh Au Rh Rh Rh Au Rh Rh Rh Au Rh Rh Rh Au Rh Au Rh Rh Rh Ge Rh Au Au Rh Rh Ge Rh Ge Rh Au, ×144, 14.56, +54.5
Au Rh Rh Rh Rh Rh Rh Rh Au Rh Ge Rh Ge Rh Au Rh Au Rh Ge Rh Au Rh Rh Rh Au Rh Rh Rh Au Rh Au Au Rh Rh Rh Rh, ×72, 14.55, +49.6
Rh Rh Rh Rh Rh Rh Rh Rh Au Rh Ge Rh Ge Rh Au Rh Au Au Ge Rh Au Rh Au Rh Au Rh Rh Rh Au Rh Au Rh Rh Rh Rh Rh, ×72, 14.57, +53.0
Au Rh Rh Rh Rh Rh Rh Rh Au Rh Ge Rh Ge Rh Au Rh Au Rh Ge Rh Au Rh Au Rh Au Rh Rh Rh Au Rh Rh Au Rh Rh Rh Rh, ×144, 14.56, +50.1
Rh Au Rh Au Rh Ge Rh Rh Rh Au Rh Ge Rh Ge Rh Rh Rh Au Rh Rh Rh Rh Rh Au Rh Rh Rh Rh Au Au Rh Au Rh Rh Au Rh, ×144, 14.56, +52.6
Au Rh Rh Rh Rh Rh Rh Rh Au Rh Ge Rh Ge Rh Au Au Rh Rh Ge Rh Au Rh Au Rh Au Rh Rh Rh Au Rh Au Rh Rh Rh Rh Rh, ×144, 14.56, +55.3
Au Rh Rh Rh Rh Rh Rh Rh Au Rh Ge Rh Ge Rh Au Rh Au Au Ge Rh Au Rh Au Rh Rh Rh Rh Rh Au Rh Au Rh Rh Rh Rh Rh, ×144, 14.57, +54.6
Au Rh Rh Rh Rh Rh Rh Rh Au Rh Ge Rh Ge Rh Au Rh Au Rh Ge Au Au Rh Au Rh Au Rh Rh Rh Au Rh Rh Rh Rh Rh Rh Rh, ×144, 14.57, +56.1
Au Rh Rh Au Rh Rh Rh Rh Au Rh Ge Rh Ge Rh Au Rh Au Rh Ge Rh Au Rh Au Rh Au Rh Rh Rh Rh Rh Au Rh Rh Rh Rh Rh, ×144, 14.57, +54.5
Au Rh Rh Au Rh Rh Rh Rh Au Rh Ge Rh Ge Rh Au Rh Au Rh Ge Rh Au Rh Au Rh Au Rh Rh Rh Au Rh Rh Rh Rh Rh Rh Rh, ×144, 14.57, +54.8
Au Rh Rh Rh Rh Rh Rh Rh Au Rh Ge Rh Ge Rh Au Rh Au Au Ge Rh Au Rh Rh Rh Au Rh Rh Rh Au Rh Au Rh Rh Rh Rh Rh, ×72, 14.57, +53.5
Rh Rh Rh Rh Rh Rh Rh Rh Au Rh Ge Rh Ge Rh Au Rh Au Rh Ge Rh Au Rh Au Au Au Rh Rh Rh Au Rh Au Rh Rh Rh Rh Rh, ×144, 14.57, +56.1
Au Rh Rh Rh Rh Rh Rh Au Au Rh Ge Rh Ge Rh Au Rh Au Rh Ge Rh Au Rh Rh Rh Au Rh Rh Rh Au Rh Au Rh Rh Rh Rh Rh, ×144, 14.56, +52.9
Rh Au Rh Au Rh Ge Rh Rh Rh Rh Rh Rh Rh Ge Rh Rh Rh Au Rh Rh Au Rh Rh Au Rh Au Rh Ge Rh Au Rh Au Rh Au Rh Rh, ×144, 14.55, +57.6
Au Rh Rh Rh Rh Rh Rh Rh Au Rh Ge Rh Ge Rh Au Rh Au Rh Ge Rh Au Rh Rh Rh Au Au Rh Rh Au Rh Au Rh Rh Rh Rh Rh, ×144, 14.57, +54.9
Au Rh Ge Rh Rh Rh Ge Rh Au Au Rh Rh Rh Rh Au Rh Au Rh Rh Rh Au Rh Rh Rh Au Rh Rh Rh Au Rh Au Rh Ge Rh Rh Rh, ×144, 14.55, +56.3
Ge Rh Au Rh Rh Rh Rh Rh Rh Rh Au Rh Au Au Ge Rh Rh Rh Au Rh Ge Au Rh Rh Rh Rh Au Rh Rh Rh Rh Rh Au Rh Au Rh, ×144, 14.56, +55.3
Rh Rh Au Rh Au Rh Au Rh Rh Au Au Rh Au Rh Rh Rh Rh Rh Au Rh Rh Rh Ge Rh Rh Rh Rh Rh Ge Rh Ge Rh Au Rh Au Rh, ×72, 14.55, +47.4
Au Rh Rh Rh Rh Rh Rh Rh Au Rh Ge Rh Ge Rh Au Rh Au Rh Ge Rh Au Rh Au Rh Rh Rh Rh Rh Au Rh Au Rh Rh Rh Rh Au, ×144, 14.57, +55.4
Au Rh Rh Rh Rh Rh Rh Rh Au Rh Ge Rh Ge Rh Au Au Au Rh Ge Rh Au Rh Au Rh Au Rh Rh Rh Rh Rh Au Rh Rh Rh Rh Rh, ×144, 14.56, +55.1
Au Au Rh Rh Rh Rh Rh Rh Au Rh Ge Rh Ge Rh Au Rh Au Rh Ge Rh Au Rh Rh Rh Au Rh Rh Rh Au Rh Au Rh Rh Rh Rh Rh, ×144, 14.56, +54.8
Au Au Rh Rh Rh Rh Rh Rh Au Rh Ge Rh Ge Rh Au Rh Au Rh Ge Rh Au Rh Au Rh Rh Rh Rh Rh Au Rh Au Rh Rh Rh Rh Rh, ×144, 14.57, +58.1
Au Rh Rh Rh Rh Rh Rh Rh Au Rh Ge Rh Ge Au Au Rh Au Rh Ge Rh Au Rh Au Rh Au Rh Rh Rh Rh Rh Au Rh Rh Rh Rh Rh, ×144, 14.57, +55.9
Rh Rh Rh Rh Rh Rh Rh Au Rh Rh Rh Au Rh Au Au Au Rh Rh Rh Au Au Au Rh Rh Rh Ge Rh Rh Rh Rh Rh Ge Rh Ge Rh Au, ×144, 14.57, +54.7
Rh Rh Rh Rh Rh Au Rh Au Rh Rh Rh Rh Au Au Rh Au Rh Rh Rh Au Rh Au Rh Rh Rh Ge Rh Rh Rh Rh Rh Ge Au Ge Rh Au, ×144, 14.56, +53.8
Au Rh Rh Rh Rh Rh Rh Rh Au Rh Ge Rh Ge Rh Au Rh Au Rh Ge Rh Au Rh Au Rh Au Rh Rh Rh Au Rh Rh Rh Rh Au Rh Rh, ×144, 14.57, +54.4
Rh Ge Rh Ge Rh Au Rh Au Rh Ge Rh Au Rh Au Au Au Rh Rh Rh Au Rh Rh Rh Rh Rh Rh Rh Au Rh Rh Rh Rh Rh Rh Rh Au, ×144, 14.57, +53.1
Rh Au Rh Au Rh Ge Rh Rh Rh Au Rh Ge Rh Ge Rh Rh Rh Au Au Rh Rh Rh Rh Au Rh Rh Rh Rh Rh Au Rh Au Rh Au Rh Rh, ×144, 14.56, +51.9
Rh Au Rh Au Rh Ge Rh Rh Rh Rh Rh Ge Rh Ge Rh Rh Rh Au Rh Rh Rh Rh Rh Au Rh Au Au Rh Rh Au Rh Au Rh Rh Au Rh, ×144, 14.57, +58.1
Ge Rh Au Rh Au Rh Au Rh Rh Rh Au Rh Au Au Rh Rh Rh Rh Au Rh Ge Rh Rh Rh Rh Rh Au Rh Rh Rh Ge Rh Au Rh Rh Rh, ×144, 14.55, +55.5
Au Rh Rh Rh Rh Rh Rh Rh Au Rh Ge Rh Ge Rh Au Rh Au Rh Ge Rh Au Rh Au Rh Au Rh Rh Rh Rh Rh Au Rh Rh Au Rh Rh, ×144, 14.57, +53.0
Au Rh Rh Rh Rh Rh Rh Au Au Rh Ge Rh Ge Rh Au Rh Au Rh Ge Rh Rh Rh Au Rh Au Rh Rh Rh Au Rh Au Rh Rh Rh Rh Rh, ×144, 14.57, +55.6
Rh Au Rh Au Rh Ge Rh Rh Rh Au Rh Rh Rh Rh Rh Rh Rh Au Rh Rh Rh Ge Rh Au Rh Au Rh Rh Au Au Rh Au Rh Rh Rh Ge, ×72, 14.56, +52.6
Rh Rh Au Rh Au Rh Rh Rh Ge Rh Au Rh Au Rh Ge Rh Ge Rh Au Rh Rh Rh Rh Rh Rh Rh Au Rh Rh Rh Rh Rh Au Rh Au Au, ×144, 14.56, +57.9
Au Au Rh Rh Rh Rh Rh Rh Rh Rh Ge Rh Ge Rh Au Rh Au Rh Ge Rh Au Rh Au Rh Au Rh Rh Rh Au Rh Au Rh Rh Rh Rh Rh, ×144, 14.56, +53.3
Au Rh Rh Rh Rh Rh Rh Rh Au Rh Ge Rh Ge Rh Au Rh Au Rh Ge Rh Rh Rh Au Au Au Rh Rh Rh Au Rh Au Rh Rh Rh Rh Rh, ×144, 14.57, +57.4
Au Rh Ge Rh Rh Rh Rh Rh Au Rh Rh Rh Ge Rh Au Rh Au Rh Rh Rh Au Rh Au Rh Au Rh Rh Rh Au Rh Au Rh Ge Rh Rh Rh, ×72, 14.55, +51.1
Au Rh Rh Rh Rh Rh Rh Rh Au Rh Ge Rh Ge Rh Au Rh Rh Rh Ge Rh Au Rh Au Rh Au Rh Rh Au Au Rh Au Rh Rh Rh Rh Rh, ×144, 14.56, +55.5
Au Rh Rh Rh Rh Rh Rh Rh Au Rh Ge Rh Ge Rh Au Rh Au Rh Ge Rh Au Au Au Rh Au Rh Rh Rh Au Rh Rh Rh Rh Rh Rh Rh, ×144, 14.57, +56.1
Rh Ge Rh Ge Rh Rh Rh Au Rh Ge Rh Au Rh Au Rh Au Rh Rh Rh Au Au Au Rh Rh Rh Rh Rh Au Rh Rh Rh Rh Rh Rh Rh Au, ×144, 14.56, +53.0
Au Rh Rh Rh Rh Au Rh Rh Au Rh Ge Rh Ge Rh Au Rh Au Rh Ge Rh Au Rh Au Rh Au Rh Rh Rh Rh Rh Au Rh Rh Rh Rh Rh, ×144, 14.57, +51.1
Au Rh Rh Rh Rh Rh Rh Rh Rh Rh Ge Rh Ge Rh Au Rh Au Rh Ge Rh Au Rh Au Rh Au Au Rh Rh Au Rh Au Rh Rh Rh Rh Rh, ×144, 14.56, +51.5
Au Rh Rh Rh Rh Rh Rh Rh Rh Rh Ge Rh Ge Rh Au Rh Au Rh Ge Rh Au Rh Au Rh Au Rh Rh Rh Au Rh Au Rh Rh Rh Rh Au, ×72, 14.56, +49.8
Rh Rh Au Rh Au Rh Au Rh Rh Rh Au Rh Rh Rh Rh Rh Ge Rh Au Rh Rh Rh Rh Au Rh Rh Au Rh Ge Rh Ge Rh Au Rh Au Rh, ×144, 14.56, +58.3
Au Rh Rh Rh Rh Rh Rh Rh Au Rh Ge Rh Ge Rh Rh Rh Au Rh Ge Rh Au Rh Au Rh Au Au Rh Rh Au Rh Au Rh Rh Rh Rh Rh, ×144, 14.56, +53.4
Au Rh Rh Rh Rh Rh Rh Rh Rh Au Ge Rh Ge Rh Au Rh Au Rh Ge Rh Au Rh Au Rh Au Rh Rh Rh Au Rh Au Rh Rh Rh Rh Rh, ×72, 14.58, +57.6
Rh Ge Rh Rh Rh Au Rh Au Rh Rh Rh Au Rh Au Rh Au Rh Rh Rh Au Rh Rh Rh Ge Rh Rh Rh Au Rh Ge Rh Rh Rh Rh Au Au, ×144, 14.55, +57.1
Au Au Rh Rh Rh Rh Rh Rh Au Rh Ge Rh Ge Rh Rh Rh Au Rh Ge Rh Au Rh Au Rh Au Rh Rh Rh Au Rh Au Rh Rh Rh Rh Rh, ×144, 14.57, +53.1
Au Rh Rh Rh Rh Rh Rh Rh Au Rh Ge Rh Ge Rh Au Rh Au Rh Ge Rh Au Rh Au Rh Au Rh Rh Au Au Rh Rh Rh Rh Rh Rh Rh, ×144, 14.56, +56.2

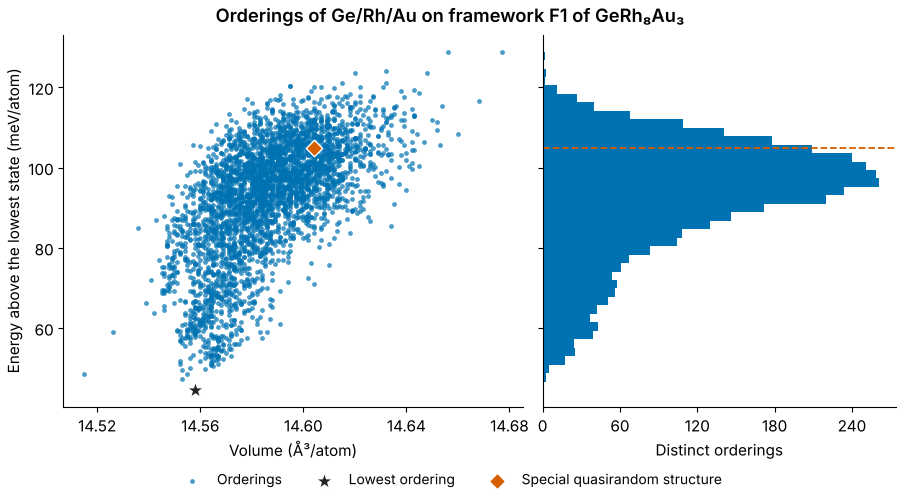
A sample of 3,581 orderings of Ge/Rh/Au in the 36-atom cell of framework F1, weighted towards low energies, lies from +44.6 to +128.9 meV/atom once relaxed. The special quasirandom structure lies at +104.9.
